# Surface energies, cleavage and equilibrium shape: Y2Ti3Pb3H30, polymorph S21

The nominal charges in Y2Ti3Pb3H30 are Y +3, Ti +4, Pb +4 and H -1.

## Set-up

The slabs are cut from polymorph S21, as DFT relaxed it. Miller indices refer to the conventional P1 cell with a = 3.281, b = 3.407 and c = 41.254 Å, α = 87.7°, β = 89.9° and γ = 90.0°.

A face's energy γ is what it costs to make a unit of its area, found from a slab with two faces: γ = (E_slab − N e_crystal)/2A, where the slab has N atoms and A is the area of one side. It sets which faces a crystal shows, where it cleaves, and how much small particles or thin films pay for their surface.

The many faces and cuts are ranked first in PET-MAD, an open machine-learned potential trained on r²SCAN, with the D3 dispersion correction added. The faces tried are the lattice's densest planes and those whose planes of atoms lie furthest apart. Each is cut between every two planes of atoms, through a plane whose atoms can be shared between the two sides, and along the path that breaks the weakest bonds, which needn't be flat. Every slab has the crystal's own composition. The lowest cuts are relaxed with their middle held, first in their own symmetry and then after a random shake of 0.1 Å.

## The ranking in PET-MAD

| Face | Spacing of lattice planes (Å) | Widest empty space between planes of atoms (Å) | Faces of its kind, with their opposites |
| --- | --- | --- | --- |
| (001) | 41.22 | 2.87 | 2 |
| (010) | 3.40 | 0.22 | 2 |
| (011) | 3.40 | 0.23 | 2 |
| (0 1 −1) | 3.38 | 0.40 | 2 |
| (012) | 3.38 | 0.37 | 2 |
| (0 1 −2) | 3.34 | 0.32 | 2 |
| (013) | 3.33 | 0.31 | 2 |
| (100) | 3.28 | 1.24 | 2 |
| (0 1 −3) | 3.27 | 0.29 | 2 |
| (014) | 3.27 | 0.30 | 2 |
| (021) | 1.70 | 1.22 | 2 |
| (1 −1 0) | 2.36 | 0.96 | 2 |
| (111) | 2.36 | 0.95 | 2 |

(021) gave no usable slab, being too large or rejected as below.

For the cuts that were relaxed the program returned the following, with energies in J/m². Each relaxation has at most 90 steps, and a shake is kept only if it gains over 0.02 J/m² and 4%. A result is rejected if an atom moves over 3 Å, atoms come too close, the slab swells by 2.4 Å or its surface energy falls below −0.03 J/m², which may also drop a real reconstruction. Broken bonds are counted for one surface cell, whose area is given. A bond's cutoff is put in the widest gap among that pair's distances in the crystal, between 1.15 and 1.4 times the shortest, which gives 2.77 Å for Pb–H, 2.66 Å for Y–H, 2.37 Å for Ti–H and 3.79 Å for Ti–Ti.

| Face | Atoms | Area (Å²) | Like sides | Broken bonds | Largest move (Å) | As cut | Relaxed | Shaken |
| --- | --- | --- | --- | --- | --- | --- | --- | --- |
| (001) | 38 | 11.2 | no | none | 0.00 | 0.040 | 0.040 | 0.040 |
| (001) | 38 | 11.2 | no | none | 0.00 | 0.040 | 0.040 | 0.040 |
| (001) | 38 | 11.2 | no | none | 0.00 | 0.041 | 0.041 | 0.040 |
| (001) | 38 | 11.2 | no | none | 0.00 | 0.041 | 0.041 | 0.041 |
| (014) | 114 | 140.8 | no | 7 Y–H, 5 Ti–H, 7 Ti–Ti, 1 Pb–H | 1.59 | 0.639 | 0.440 | 0.439 |
| (0 1 −2) | 114 | 138.1 | no | 5 Ti–H, 7 Y–H, 1 Pb–H, 7 Ti–Ti | 1.90 | 0.656 | 0.444 | 0.442 |
| (011) | 114 | 135.4 | no | 5 Ti–H, 7 Ti–Ti, 1 Pb–H, 7 Y–H | 1.87 | 0.670 | 0.449 | 0.446 |
| (011) | 114 | 135.4 | no | 5 Ti–H, 7 Ti–Ti, 1 Pb–H, 7 Y–H | 1.73 | 0.673 | 0.454 | 0.452 |
| (013) | 114 | 138.1 | no | 7 Y–H, 6 Ti–H, 7 Ti–Ti, 1 Pb–H | 1.69 | 0.703 | 0.456 | 0.456 |
| (010) | 114 | 135.4 | no | 5 Ti–H, 7 Ti–Ti, 7 Y–H, 1 Pb–H | 1.75 | 0.692 | 0.460 | 0.458 |
| (0 1 −2) | 114 | 138.1 | no | 7 Y–H, 5 Ti–H, 7 Ti–Ti, 1 Pb–H | 1.76 | 0.664 | 0.462 | 0.459 |
| (014) | 114 | 140.8 | no | 7 Y–H, 5 Ti–H, 7 Ti–Ti, 1 Pb–H | 1.48 | 0.650 | 0.467 | 0.466 |
| (0 1 −1) | 114 | 136.3 | no | 1 Pb–H, 5 Ti–H, 7 Ti–Ti, 7 Y–H | 1.66 | 0.688 | 0.472 | 0.472 |
| (012) | 114 | 136.3 | no | 7 Y–H, 5 Ti–H, 7 Ti–Ti, 1 Pb–H | 1.71 | 0.687 | 0.472 | 0.472 |
| (0 1 −3) | 114 | 140.7 | no | 7 Y–H, 1 Pb–H, 7 Ti–Ti, 7 Ti–H | 2.23 | 0.757 | 0.474 | 0.459 |
| (0 1 −3) | 114 | 140.7 | no | 7 Y–H, 7 Ti–Ti, 7 Ti–H, 1 Pb–H | 2.18 | 0.732 | 0.477 | 0.474 |
| (010) | 114 | 135.4 | no | 1 Pb–H, 5 Ti–H, 7 Ti–Ti, 7 Y–H | 1.71 | 0.693 | 0.478 | 0.478 |
| (0 1 −1) | 114 | 136.3 | no | 7 Ti–Ti, 7 Ti–H, 7 Y–H, 1 Pb–H | 2.09 | 0.789 | 0.480 | 0.479 |
| (012) | 114 | 136.3 | no | 7 Ti–H, 1 Pb–H, 7 Y–H, 7 Ti–Ti | 2.18 | 0.773 | 0.503 | 0.501 |
| (013) | 114 | 138.1 | no | 7 Y–H, 7 Ti–Ti, 7 Ti–H, 1 Pb–H | 1.60 | 0.761 | 0.517 | 0.517 |
| (100) | 114 | 140.4 | no | 8 Y–H, 6 Ti–H, 7 Ti–Ti | 1.03 | 0.793 | 0.567 | 0.567 |
| (100) | 114 | 140.4 | no | 8 Y–H, 6 Ti–H, 7 Ti–Ti | 1.03 | 0.795 | 0.569 | 0.567 |
| (1 −1 0) | 152 | 195.0 | no | 11 Y–H, 1 Pb–H, 10 Ti–Ti, 11 Ti–H | 2.00 | 0.818 | 0.579 (cut to 40 steps, as more were rejected) | rejected |
| (111) | 152 | 195.0 | no | 11 Y–H, 1 Pb–H, 10 Ti–Ti, 11 Ti–H | 1.82 | 0.818 | 0.581 (cut to 40 steps, as more were rejected) | rejected |
| (111) | 152 | 195.0 | no | 11 Y–H, 1 Pb–H, 10 Ti–Ti, 11 Ti–H | 2.21 | 0.818 | 0.583 | 0.573 |
| (1 −1 0) | 152 | 195.0 | no | 11 Y–H, 1 Pb–H, 10 Ti–Ti, 11 Ti–H | 2.22 | 0.818 | 0.583 | 0.582 |

A face's best cut is its lowest, though a tie within 5% goes to one with like sides, and then to the one with fewest atoms. The whole ranking took 21 minutes on a machine with 16 CPU cores.

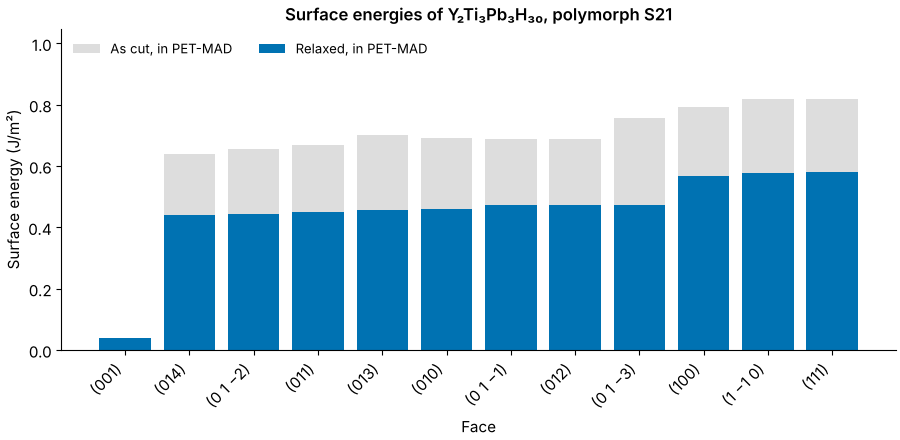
The energy of each face's best cut, before and after relaxing in PET-MAD.

## The equilibrium shape

By Wulff's construction, the shape of least surface energy for its volume has each face at a distance from the centre in proportion to its γ. A face whose plane lies outside the others' doesn't appear. Where a slab's sides differ, both get their mean energy.

| Face | γ (J/m²) | Share of the area |
| --- | --- | --- |
| (001) | 0.040 | 87% |
| (014) | 0.440 | 1% |
| (0 1 −2) | 0.444 | 2% |
| (011) | 0.449 | 3% |
| (013) | 0.456 | none |
| (010) | 0.460 | none |
| (0 1 −1) | 0.472 | none |
| (012) | 0.472 | none |
| (0 1 −3) | 0.474 | none |
| (100) | 0.567 | 4% |
| (1 −1 0) | 0.579 | 2% |
| (111) | 0.581 | 2% |

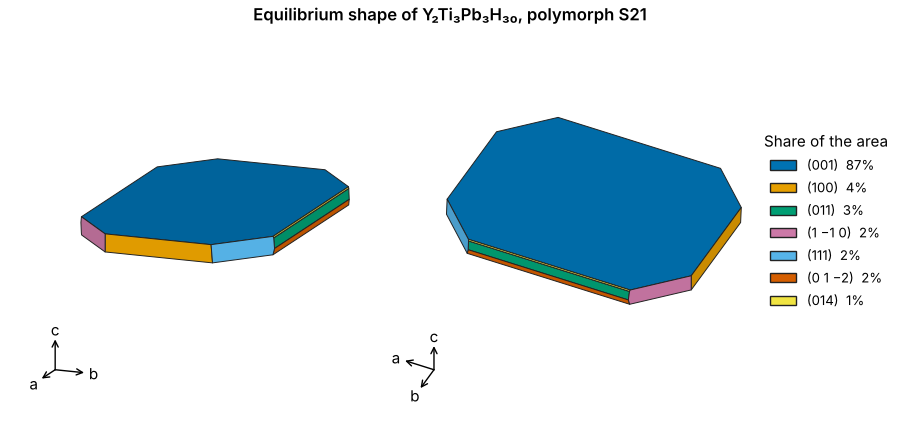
The equilibrium shape by Wulff's construction from PET-MAD's surface energies, seen from two directions. Faces that symmetry makes equal share a colour with their opposites, and the arrows are the cell's edges. It lacks (021), which gave no usable slab.

The mean over the area is Σ share × γ = 0.104 J/m², and the faces' spread about it is 158% of that. With the distances in units of γ, the shape has an area of 2.16 and a volume of 0.0752, so its shape factor A/V^(2/3) is 12.13, against (36π)^(1/3) = 4.84 for a sphere. The crystal has 12.12 Å³ an atom, so a particle whose volume is that of a cube of side L has a surface energy per atom of 6.52 meV/Å² × 12.13 × 12.12 Å³/L, which is 19 meV for 5 nm, 5 meV for 20 nm and 1 meV for 100 nm.

## The slabs' thickness

Low cuts are relaxed again in PET-MAD, and then with more repeats and a deeper skin of free atoms. They aren't shaken, so they can lie above the ranking's values. It returned:

| Face | Atoms | Thickness (Å) | Energy (eV) | Crystal's energy per atom (eV) | γ (J/m²) |
| --- | --- | --- | --- | --- | --- |
| (001) | 38 | 39.54 | −161.0758 | −4.240306 | 0.0400 |
| (001) | 76 | 80.76 | −322.2076 | −4.240306 | 0.0399 |
| (001) | 114 | 121.98 | −483.3394 | −4.240306 | 0.0397 |

## Result

No slab was finished in DFT. In PET-MAD the lowest face is (001) at 0.04 J/m². Its cut breaks no bond of the crystal's first shells. Making two such faces takes 2γ = 0.08 J/m², or 5 meV/Å². In PET-MAD the 12 faces run from 0.04 to 0.58 J/m².

By PET-MAD's energies the equilibrium crystal has the most area on (001) (87% of its area), (100) (4%) and (011) (3%), with a mean of 0.10 J/m².

## Limits

The faces are clean, in vacuum and at 0 K, and have the crystal's own composition. A rearrangement that one shake missed, a reconstruction in a larger cell, another termination or adsorbed molecules could lower them. The shape lacks (021), which gave no usable slab and might take a share of it. In PET-MAD an atom moves over 2 Å on (0 1 −3), which may be a reaction. DFT didn't check that, and the ranking depends on it. (001) has no DFT value, since its run didn't finish. PET-MAD's values have no error bar. Spin–orbit coupling is left out, though it is strong in Pb.


